# The Hubbard U: V3Sn5ClO12, polymorph F1

The nominal charges in V3Sn5ClO12 are V +5, Sn +2, Cl -1 and O -2.

Semilocal functionals spread the electrons of a partly filled d or f shell too far, because each electron partly repels itself. DFT+U adds a penalty on fractional occupations of that shell, and its strength U has to come from somewhere. Here it is calculated in VASP 6.6.1 with r²SCAN.

The structure is state F1-21 of polymorph F1. These are its lattice vectors in Å, and its atoms with their fractional coordinates:

```
   8.5224    0.0000    0.0000
   3.4128    7.8093    0.0000
   3.8378    2.5059   12.3484
1 O 0.3261 0.6548 0.2279
2 O 0.2027 0.5424 0.7899
3 O 0.0769 0.4107 0.6619
4 O 0.2002 0.5139 0.4253
5 O 0.2829 0.2887 0.9608
6 O 0.5951 0.5965 0.0241
7 O 0.3068 0.6233 0.9307
8 O 0.5599 0.5446 0.7370
9 O 0.0603 0.7316 0.1181
10 O 0.8423 0.4842 0.5412
11 O 0.9385 0.6032 0.3299
12 O 0.1806 0.1750 0.8292
13 Cl 0.5657 0.5631 0.3875
14 Sn 0.0521 0.3881 0.8980
15 Sn 0.9064 0.5757 0.1648
16 Sn 0.7112 0.7083 0.4444
17 V 0.1526 0.1597 0.6861
18 V 0.4330 0.4261 0.8563
19 Sn 0.3251 0.6661 0.0706
20 Sn 0.2317 0.5665 0.6107
21 V 0.4054 0.4050 0.3045
22 O 0.9891 0.9832 0.2231
23 O 0.8603 0.8724 0.7984
24 O 0.7499 0.7415 0.6465
25 O 0.8610 0.8649 0.4314
26 O 0.9416 0.6108 0.9689
27 O 0.2528 0.9307 0.0288
28 O 0.9472 0.9700 0.9403
29 O 0.2150 0.8982 0.7373
30 O 0.7284 0.0642 0.1308
31 O 0.4818 0.8364 0.5369
32 O 0.6012 0.9342 0.3312
33 O 0.8354 0.5215 0.8308
34 Cl 0.2353 0.9007 0.3865
35 V 0.7199 0.7236 0.9038
36 Sn 0.5773 0.9087 0.1578
37 V 0.3817 0.0576 0.4392
38 V 0.8229 0.4810 0.6963
39 Sn 0.0883 0.7637 0.8644
40 V 0.9896 0.9937 0.0696
41 Sn 0.8967 0.8997 0.6162
42 Sn 0.0911 0.7517 0.3229
43 O 0.6551 0.3324 0.2259
44 O 0.5446 0.2028 0.7924
45 O 0.4098 0.0870 0.6553
46 O 0.5166 0.1996 0.4202
47 O 0.6170 0.9481 0.9675
48 O 0.9302 0.2531 0.0294
49 O 0.6268 0.2914 0.9325
50 O 0.8879 0.2153 0.7490
51 O 0.3938 0.3948 0.1415
52 O 0.1629 0.1701 0.5463
53 O 0.2568 0.2588 0.3335
54 O 0.5207 0.8409 0.8361
55 Cl 0.8993 0.2316 0.3900
56 Sn 0.3916 0.0565 0.9034
57 Sn 0.2319 0.2332 0.1740
58 V 0.0549 0.3825 0.4409
59 Sn 0.4841 0.8172 0.6958
60 V 0.7640 0.1026 0.8570
61 Sn 0.6647 0.3272 0.0686
62 Sn 0.5668 0.2385 0.6146
63 Sn 0.7485 0.0888 0.3138
```

## The U that matches a hybrid functional

A hybrid functional removes part of the same self-interaction error as a U does, with no parameter for each element. So one way to fix U is to ask at which value r²SCAN+U leaves the same moment on the open shell as HSE06 does. That moment measures how far the shell's electrons are shared with its neighbours. All these runs have the cell of 63 atoms, a 2×2×1 k-mesh and a cutoff of 500 eV, so that they can be compared directly. The U has Dudarev's form, in which it stands for U − J. Every run starts from the orbitals at U = 4 eV, directly or through its neighbours in U, and is restarted if it doesn't settle, sometimes from free atoms. The inputs shown are excerpts, and the cycles shown are the last start's last. HSE06 has PRECFOCK = Fast. In the tables of moments, ion 40 is V, ion 41 is V, ion 42 is V, ion 43 is V, ion 44 is V, ion 45 is V, ion 46 is V, ion 47 is V, ion 48 is V.

### r²SCAN+U at U = 0 eV

```
DAV:  18    -0.873717828278E+03   -0.34189E-04   -0.86889E-04  6832   0.208E-01    0.505E-02
DAV:  19    -0.873717798829E+03    0.29449E-04   -0.13084E-04  4320   0.143E-01
   1 F= -.87371780E+03 E0= -.87369846E+03  d E =-.386730E-01  mag=    16.0000

 magnetization (x)
# of ion       s       p       d       f       tot
   40        0.006   0.008   1.235   0.000   1.249
   41        0.007   0.010   1.596   0.000   1.614
   42        0.007   0.009   1.653   0.000   1.670
   43        0.007   0.009   1.594   0.000   1.610
   44        0.008   0.009   1.654   0.000   1.671
   45        0.007   0.010   1.550   0.000   1.567
   46        0.007   0.010   1.647   0.000   1.664
   47        0.008   0.009   1.632   0.000   1.649
   48        0.007   0.009   1.282   0.000   1.298
```

| Spin | Highest filled level (eV) | Lowest empty level (eV) |
| --- | --- | --- |
| 1 | 6.6256 | 6.7278 |
| 2 | 5.3062 | 7.1978 |

The number of filled bands differs between k-points. A band crosses the Fermi level on this mesh, so there is no gap.

### r²SCAN+U at U = 2 eV

```
DAV:  13    -0.863960047612E+03   -0.40660E-04   -0.10174E-03  8816   0.340E-01    0.985E-02
DAV:  14    -0.863960093338E+03   -0.45726E-04   -0.40475E-04  6008   0.326E-01
   1 F= -.86396009E+03 E0= -.86396009E+03  d E =-.995026E-05  mag=    16.0000

 magnetization (x)
# of ion       s       p       d       f       tot
   40        0.006   0.007   1.100   0.000   1.112
   41        0.008   0.010   1.689   0.000   1.707
   42        0.007   0.010   1.708   0.000   1.725
   43        0.007   0.010   1.693   0.000   1.710
   44        0.008   0.009   1.701   0.000   1.718
   45        0.007   0.010   1.667   0.000   1.685
   46        0.007   0.010   1.700   0.000   1.717
   47        0.008   0.009   1.688   0.000   1.706
   48        0.006   0.008   1.122   0.000   1.136
```

| Spin | Highest filled level (eV) | Lowest empty level (eV) |
| --- | --- | --- |
| 1 | 6.1328 | 6.7045 |
| 2 | 5.3356 | 7.2193 |

The number of filled bands differs between k-points. A band crosses the Fermi level on this mesh, so there is no gap.

### r²SCAN+U at U = 4 eV

```
ENCUT = 500
LASPH = True
LMAXMIX = 6
EDIFF = 6.3e-05
ISMEAR = 0
SIGMA = 0.1
ISPIN = 2
LDAU = True
LDAUTYPE = 2
LDAUL = -1 -1 2 -1
LDAUU = 0 0 4 0
LDAUJ = 0 0 0 0
METAGGA = R2SCAN
ISTART = 0
ICHARG = 2
```

```
DAV:  33    -0.855133183555E+03   -0.11876E-03   -0.55517E-04  5336   0.158E-01    0.317E-02
DAV:  34    -0.855133246205E+03   -0.62650E-04   -0.30815E-04  5200   0.150E-01
   1 F= -.85513325E+03 E0= -.85513325E+03  d E =-.133885E-10  mag=    16.0008

 magnetization (x)
# of ion       s       p       d       f       tot
   40        0.005   0.007   1.055   0.000   1.068
   41        0.008   0.010   1.729   0.000   1.748
   42        0.007   0.010   1.740   0.000   1.758
   43        0.007   0.010   1.728   0.000   1.745
   44        0.008   0.009   1.739   0.000   1.756
   45        0.007   0.010   1.726   0.000   1.744
   46        0.007   0.010   1.732   0.000   1.750
   47        0.008   0.009   1.733   0.000   1.751
   48        0.006   0.007   1.055   0.000   1.069
```

| Spin | Highest filled level (eV) | Lowest empty level (eV) |
| --- | --- | --- |
| 1 | 5.5668 | 6.8694 |
| 2 | 5.3723 | 7.2595 |

The number of filled bands differs between k-points. A band crosses the Fermi level on this mesh, so there is no gap.

### r²SCAN+U at U = 6 eV

```
DAV:  10    -0.846984044871E+03   -0.22664E-03   -0.20869E-03 10480   0.459E-01    0.114E-01
DAV:  11    -0.846984022069E+03    0.22803E-04   -0.33603E-04  5600   0.198E-01
   1 F= -.84698402E+03 E0= -.84698402E+03  d E =-.140712E-12  mag=    16.0000

 magnetization (x)
# of ion       s       p       d       f       tot
   40        0.005   0.006   1.040   0.000   1.052
   41        0.008   0.010   1.754   0.000   1.772
   42        0.007   0.010   1.763   0.000   1.781
   43        0.007   0.010   1.752   0.000   1.770
   44        0.008   0.009   1.764   0.000   1.782
   45        0.007   0.011   1.755   0.000   1.774
   46        0.007   0.010   1.756   0.000   1.773
   47        0.008   0.010   1.761   0.000   1.779
   48        0.006   0.007   1.038   0.000   1.051
```

| Spin | Highest filled level (eV) | Lowest empty level (eV) |
| --- | --- | --- |
| 1 | 5.4499 | 7.1221 |
| 2 | 5.4121 | 7.3063 |

The number of filled bands differs between k-points. A band crosses the Fermi level on this mesh, so there is no gap.

### r²SCAN+U at U = 8 eV

```
DAV:  11    -0.839409217870E+03   -0.31207E-04   -0.66829E-04  6552   0.174E-01    0.921E-02
DAV:  12    -0.839409209032E+03    0.88380E-05   -0.92518E-05  4536   0.157E-01
   1 F= -.83940921E+03 E0= -.83940921E+03  d E =-.354329E-15  mag=    16.0000

 magnetization (x)
# of ion       s       p       d       f       tot
   40        0.005   0.007   1.037   0.000   1.050
   41        0.008   0.010   1.773   0.000   1.792
   42        0.007   0.010   1.781   0.000   1.799
   43        0.007   0.010   1.771   0.000   1.789
   44        0.008   0.009   1.783   0.000   1.800
   45        0.007   0.011   1.776   0.000   1.794
   46        0.007   0.010   1.774   0.000   1.792
   47        0.008   0.010   1.781   0.000   1.798
   48        0.006   0.007   1.035   0.000   1.049
```

| Spin | Highest filled level (eV) | Lowest empty level (eV) |
| --- | --- | --- |
| 1 | 5.4650 | 7.3125 |
| 2 | 5.4494 | 7.3492 |

The number of filled bands differs between k-points. A band crosses the Fermi level on this mesh, so there is no gap.

### r²SCAN+U at U = 10 eV

```
DAV:  11    -0.832354372075E+03   -0.10093E-03   -0.88486E-04  6496   0.176E-01    0.989E-02
DAV:  12    -0.832354369038E+03    0.30373E-05   -0.89730E-05  4608   0.123E-01
   1 F= -.83235437E+03 E0= -.83235437E+03  d E =-.191736E-11  mag=    16.0000

 magnetization (x)
# of ion       s       p       d       f       tot
   40        0.005   0.007   1.042   0.000   1.054
   41        0.008   0.010   1.788   0.000   1.807
   42        0.007   0.010   1.796   0.000   1.814
   43        0.007   0.010   1.787   0.000   1.805
   44        0.008   0.010   1.797   0.000   1.815
   45        0.007   0.011   1.791   0.001   1.810
   46        0.007   0.010   1.789   0.000   1.807
   47        0.008   0.010   1.796   0.000   1.814
   48        0.006   0.007   1.039   0.000   1.053
```

| Spin | Highest filled level (eV) | Lowest empty level (eV) |
| --- | --- | --- |
| 1 | 5.4922 | 7.3700 |
| 2 | 5.4861 | 7.3890 |

The number of filled bands differs between k-points. A band crosses the Fermi level on this mesh, so there is no gap.

### HSE06

```
ENCUT = 500
LASPH = True
LMAXMIX = 6
EDIFF = 0.000252
ISMEAR = 0
SIGMA = 0.1
ISPIN = 2
GGA = PE
LHFCALC = True
HFSCREEN = 0.20787
PRECFOCK = Fast
ISTART = 1
ICHARG = 0
```

```
DAV:   8    -0.561897669127E+03   -0.29812E-03   -0.15508E-03  6060   0.391E-01    0.375E-01
DAV:   9    -0.561897872570E+03   -0.20344E-03   -0.69103E-04  5000   0.290E-01
   1 F= -.56189787E+03 E0= -.56189787E+03  d E =-.575970E-13  mag=    16.0000

 magnetization (x)
# of ion       s       p       d       f       tot
   40        0.005   0.006   1.048   0.000   1.059
   41        0.006   0.009   1.690   0.001   1.707
   42        0.006   0.009   1.702   0.000   1.717
   43        0.006   0.009   1.692   0.000   1.707
   44        0.007   0.008   1.698   0.001   1.713
   45        0.006   0.009   1.680   0.001   1.696
   46        0.006   0.009   1.697   0.000   1.712
   47        0.007   0.008   1.689   0.001   1.705
   48        0.005   0.007   1.044   0.000   1.056
```

| Spin | Highest filled level (eV) | Lowest empty level (eV) |
| --- | --- | --- |
| 1 | 5.5484 | 6.9546 |
| 2 | 5.0997 | 7.2816 |

The number of filled bands differs between k-points. A band crosses the Fermi level on this mesh, so there is no gap.

### Matching

Every run is a metal, so the gap fixes no U.

V's mean moment changes by only 0.0125 μB per eV where it meets HSE06's, at U = 0.9 eV, but the spin moves between its atoms, so they are matched one by one, on straight lines between the runs. Their root-mean-square difference from HSE06's moments is least at U = 2.9 eV, where it's 0.025 μB, against 0.123 at worst.

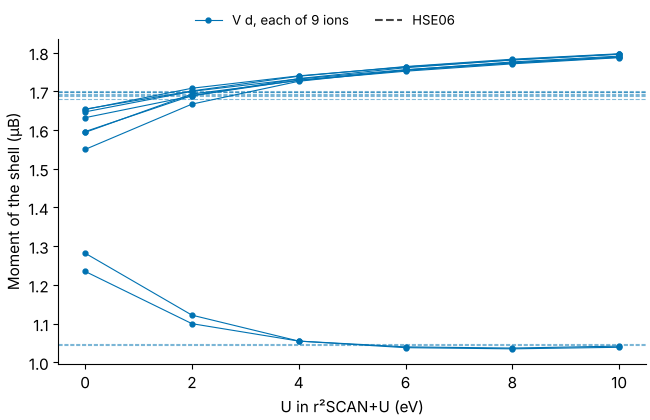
The open shell's moment in r²SCAN+U against U. The dashed lines are HSE06's values on the same cell and k-mesh.

## The U that is adopted

All of this crystal's polymorphs share one U for each element, so that their results can be compared. It was fixed on polymorph F1, and is rounded to 0.1 eV. V takes the U that matches HSE06's moment, since a d shell's sharing of electrons with its neighbours sets bond lengths and magnetic couplings.

| Element | U (eV) | Fixed by |
| --- | --- | --- |
| V | 2.7 | HSE06's moment |

That U was fixed without the runs above, on state F1-1 of polymorph F1, which gave this scan.

A hybrid functional removes part of the same self-interaction error as a U does, with no parameter for each element. So one way to fix U is to ask at which value r²SCAN+U leaves the same moment on the open shell as HSE06 does. That moment measures how far the shell's electrons are shared with its neighbours. All these runs have the cell of 63 atoms, a 2×2×1 k-mesh and a cutoff of 500 eV, so that they can be compared directly. The U has Dudarev's form, in which it stands for U − J. Every run starts from the orbitals at U = 4 eV, directly or through its neighbours in U, and is restarted if it doesn't settle, sometimes from free atoms. The inputs shown are excerpts, and the cycles shown are the last start's last. HSE06 has PRECFOCK = Fast. In the tables of moments, ion 40 is V, ion 41 is V, ion 42 is V, ion 43 is V, ion 44 is V, ion 45 is V, ion 46 is V, ion 47 is V, ion 48 is V.

### r²SCAN+U at U = 0 eV, in state F1-1

```
DAV:  12    -0.873863067297E+03   -0.39424E-04   -0.95034E-04  8752   0.246E-01    0.792E-02
DAV:  13    -0.873863070936E+03   -0.36390E-05   -0.17628E-04  4912   0.202E-01
   1 F= -.87386307E+03 E0= -.87385692E+03  d E =-.122941E-01  mag=    16.0000

 magnetization (x)
# of ion       s       p       d       f       tot
   40        0.006   0.008   1.209   0.000   1.223
   41        0.008   0.010   1.633   0.000   1.651
   42        0.007   0.009   1.645   0.000   1.661
   43        0.006   0.009   1.628   0.000   1.644
   44        0.008   0.009   1.656   0.000   1.673
   45        0.008   0.009   1.604   0.000   1.621
   46        0.006   0.008   1.234   0.000   1.248
   47        0.008   0.009   1.657   0.000   1.674
   48        0.008   0.009   1.606   0.000   1.623
```

| Spin | Highest filled level (eV) | Lowest empty level (eV) |
| --- | --- | --- |
| 1 | 6.7009 | 6.9140 |
| 2 | 5.2809 | 7.1739 |

The number of filled bands differs between k-points. A band crosses the Fermi level on this mesh, so there is no gap.

### r²SCAN+U at U = 2 eV, in state F1-1

```
DAV:  17    -0.864192107582E+03   -0.97553E-04   -0.61842E-04  6872   0.296E-01    0.880E-02
DAV:  18    -0.864192169313E+03   -0.61731E-04   -0.96444E-05  4200   0.131E-01
   1 F= -.86419217E+03 E0= -.86419217E+03  d E =-.650448E-09  mag=    16.0000

 magnetization (x)
# of ion       s       p       d       f       tot
   40        0.005   0.007   1.097   0.000   1.110
   41        0.008   0.010   1.703   0.000   1.722
   42        0.007   0.009   1.706   0.000   1.722
   43        0.007   0.009   1.698   0.000   1.714
   44        0.008   0.009   1.703   0.000   1.720
   45        0.008   0.010   1.673   0.000   1.691
   46        0.005   0.007   1.155   0.000   1.168
   47        0.008   0.009   1.703   0.000   1.720
   48        0.008   0.010   1.673   0.000   1.691
```

| Spin | Highest filled level (eV) | Lowest empty level (eV) |
| --- | --- | --- |
| 1 | 6.1679 | 7.0043 |
| 2 | 5.3154 | 7.2054 |

The number of filled bands differs between k-points. A band crosses the Fermi level on this mesh, so there is no gap.

### r²SCAN+U at U = 4 eV, in state F1-1

```
ENCUT = 500
LASPH = True
LMAXMIX = 6
EDIFF = 6.3e-05
ISMEAR = 0
SIGMA = 0.1
ISPIN = 2
LDAU = True
LDAUTYPE = 2
LDAUL = -1 -1 2 -1
LDAUU = 0 0 4 0
LDAUJ = 0 0 0 0
METAGGA = R2SCAN
ISTART = 0
ICHARG = 2
```

```
DAV:  37    -0.855380598896E+03   -0.96233E-04   -0.44913E-04  5464   0.129E-01    0.644E-02
DAV:  38    -0.855380624155E+03   -0.25259E-04   -0.74624E-05  4400   0.877E-02
   1 F= -.85538062E+03 E0= -.85538062E+03  d E =-.302518E-17  mag=    16.0000

 magnetization (x)
# of ion       s       p       d       f       tot
   40        0.005   0.007   1.053   0.000   1.066
   41        0.008   0.010   1.734   0.000   1.752
   42        0.007   0.010   1.739   0.000   1.756
   43        0.007   0.010   1.729   0.000   1.746
   44        0.008   0.009   1.739   0.000   1.756
   45        0.008   0.010   1.729   0.000   1.748
   46        0.005   0.007   1.079   0.000   1.091
   47        0.008   0.009   1.739   0.000   1.756
   48        0.008   0.010   1.730   0.000   1.748
```

| Spin | Highest filled level (eV) | Lowest empty level (eV) |
| --- | --- | --- |
| 1 | 5.5749 | 7.1946 |
| 2 | 5.3585 | 7.2365 |

The number of filled bands differs between k-points. A band crosses the Fermi level on this mesh, so there is no gap.

### r²SCAN+U at U = 6 eV, in state F1-1

```
DAV:  10    -0.847242687275E+03   -0.17709E-03   -0.19736E-03 10384   0.471E-01    0.116E-01
DAV:  11    -0.847242676656E+03    0.10619E-04   -0.30165E-04  5496   0.189E-01
   1 F= -.84724268E+03 E0= -.84724268E+03  d E =-.200580E-10  mag=    16.0000

 magnetization (x)
# of ion       s       p       d       f       tot
   40        0.005   0.007   1.038   0.000   1.051
   41        0.008   0.010   1.755   0.000   1.774
   42        0.007   0.010   1.763   0.000   1.780
   43        0.007   0.010   1.753   0.000   1.770
   44        0.008   0.009   1.764   0.000   1.781
   45        0.008   0.010   1.760   0.000   1.779
   46        0.005   0.007   1.049   0.000   1.061
   47        0.008   0.009   1.764   0.000   1.781
   48        0.008   0.010   1.760   0.000   1.779
```

| Spin | Highest filled level (eV) | Lowest empty level (eV) |
| --- | --- | --- |
| 1 | 5.4384 | 7.2498 |
| 2 | 5.4003 | 7.2724 |

The number of filled bands differs between k-points. A band crosses the Fermi level on this mesh, so there is no gap.

### r²SCAN+U at U = 8 eV, in state F1-1

```
DAV:  11    -0.839677279413E+03   -0.71080E-04   -0.69837E-04  6280   0.172E-01    0.947E-02
DAV:  12    -0.839677285280E+03   -0.58668E-05   -0.11035E-04  4784   0.132E-01
   1 F= -.83967729E+03 E0= -.83967729E+03  d E =-.441357E-11  mag=    16.0000

 magnetization (x)
# of ion       s       p       d       f       tot
   40        0.005   0.007   1.035   0.000   1.047
   41        0.008   0.010   1.773   0.000   1.792
   42        0.007   0.010   1.781   0.000   1.798
   43        0.007   0.010   1.772   0.000   1.789
   44        0.008   0.009   1.782   0.000   1.800
   45        0.008   0.010   1.780   0.000   1.799
   46        0.005   0.007   1.041   0.000   1.052
   47        0.008   0.009   1.782   0.000   1.800
   48        0.008   0.010   1.781   0.000   1.799
```

| Spin | Highest filled level (eV) | Lowest empty level (eV) |
| --- | --- | --- |
| 1 | 5.4555 | 7.2890 |
| 2 | 5.4389 | 7.3075 |

The number of filled bands differs between k-points. A band crosses the Fermi level on this mesh, so there is no gap.

### r²SCAN+U at U = 10 eV, in state F1-1

```
DAV:  11    -0.832629086804E+03   -0.18730E-03   -0.10482E-03  6544   0.173E-01    0.104E-01
DAV:  12    -0.832629084068E+03    0.27360E-05   -0.10237E-04  4776   0.130E-01
   1 F= -.83262908E+03 E0= -.83262908E+03  d E =-.291218E-18  mag=    16.0000

 magnetization (x)
# of ion       s       p       d       f       tot
   40        0.005   0.007   1.037   0.000   1.050
   41        0.008   0.010   1.788   0.001   1.807
   42        0.007   0.010   1.795   0.000   1.813
   43        0.007   0.010   1.787   0.000   1.804
   44        0.008   0.009   1.797   0.000   1.814
   45        0.008   0.010   1.795   0.000   1.814
   46        0.005   0.007   1.042   0.000   1.054
   47        0.008   0.009   1.797   0.000   1.815
   48        0.008   0.010   1.795   0.000   1.814
```

| Spin | Highest filled level (eV) | Lowest empty level (eV) |
| --- | --- | --- |
| 1 | 5.4853 | 7.3232 |
| 2 | 5.4766 | 7.3424 |

The number of filled bands differs between k-points. A band crosses the Fermi level on this mesh, so there is no gap.

### HSE06, in state F1-1

```
ENCUT = 500
LASPH = True
LMAXMIX = 6
EDIFF = 0.000252
ISMEAR = 0
SIGMA = 0.1
ISPIN = 2
GGA = PE
LHFCALC = True
HFSCREEN = 0.20787
PRECFOCK = Fast
ISTART = 1
ICHARG = 0
```

```
DAV:   9    -0.562129231746E+03   -0.25778E-03   -0.70273E-04  5090   0.264E-01    0.296E-01
DAV:  10    -0.562129433099E+03   -0.20135E-03   -0.53250E-04  4590   0.251E-01
   1 F= -.56212943E+03 E0= -.56212943E+03  d E =-.974523E-22  mag=    16.0000

 magnetization (x)
# of ion       s       p       d       f       tot
   40        0.005   0.007   1.044   0.000   1.055
   41        0.007   0.009   1.699   0.001   1.716
   42        0.006   0.009   1.700   0.000   1.715
   43        0.006   0.009   1.694   0.000   1.708
   44        0.007   0.008   1.699   0.001   1.714
   45        0.007   0.009   1.679   0.001   1.696
   46        0.005   0.006   1.094   0.000   1.105
   47        0.007   0.008   1.699   0.001   1.714
   48        0.007   0.009   1.679   0.001   1.695
```

| Spin | Highest filled level (eV) | Lowest empty level (eV) |
| --- | --- | --- |
| 1 | 5.5827 | 7.2582 |
| 2 | 5.0852 | 7.2582 |

The number of filled bands differs between k-points. A band crosses the Fermi level on this mesh, so there is no gap.

### Matching, in state F1-1

Every run is a metal, so the gap fixes no U.

V's mean moment changes by only 0.0133 μB per eV where it meets HSE06's, at U = 1.0 eV, but the spin moves between its atoms, so they are matched one by one, on straight lines between the runs. Their root-mean-square difference from HSE06's moments is least at U = 2.7 eV, where it's 0.022 μB, against 0.091 at worst.

## Wall times of this state's runs

```
VASP, r²SCAN+U at U = 4 eV, begun from free atoms: 63 atoms, 2×2×1 k-mesh, 2329 s with any restarts, on 16 CPU cores (AMD EPYC)
VASP, r²SCAN+U at U = 2 eV, begun from another U's orbitals: 63 atoms, 2×2×1 k-mesh, 975 s with any restarts, on 16 CPU cores (AMD EPYC)
VASP, r²SCAN+U at U = 0 eV, begun from another U's orbitals: 63 atoms, 2×2×1 k-mesh, 1261 s with any restarts, on 16 CPU cores (AMD EPYC)
VASP, r²SCAN+U at U = 6 eV, begun from another U's orbitals: 63 atoms, 2×2×1 k-mesh, 829 s with any restarts, on 16 CPU cores (AMD EPYC)
VASP, r²SCAN+U at U = 8 eV, begun from another U's orbitals: 63 atoms, 2×2×1 k-mesh, 853 s with any restarts, on 16 CPU cores (AMD EPYC)
VASP, r²SCAN+U at U = 10 eV, begun from another U's orbitals: 63 atoms, 2×2×1 k-mesh, 893 s with any restarts, on 16 CPU cores (AMD EPYC)
VASP, HSE06, begun from r²SCAN+U's orbitals: 63 atoms, 2×2×1 k-mesh, 5012 s with any restarts, on 40 CPU cores (AMD EPYC)
```

## Limits

The open shells' moments start parallel. That need not be the lowest spin order, so gaps in another order or on another k-mesh will differ. There is no spin–orbit coupling, and the atoms are held where r²SCAN+rVV10 put them. The runs leave out rVV10. A U belongs to the projectors on which it acts, here those of VASP's V_sv_GW, and doesn't carry over to another code or another PAW file. Plain r²SCAN makes this state a metal. V's mean moment changes by only 0.0125 μB per eV where it meets HSE06's, at U = 0.9 eV, but the spin moves between its atoms, so they are matched one by one, on straight lines between the runs. Their root-mean-square difference from HSE06's moments is least at U = 2.9 eV, where it's 0.025 μB, against 0.123 at worst. The linear response of V (atom 21) in 63 atoms has no result, as its runs didn't finish. The linear response of V (atom 17) in 63 atoms has no result, as its runs didn't finish. The adopted U was fixed earlier, on state F1-1 of polymorph F1, and can differ from this state's.
